# The vibrations of GeRh8Au3

GeRh8Au3 is treated as an alloy, with no charges. These are the harmonic vibrations of its low states, in a learned interatomic potential.

## S1, at 0.0 meV/atom

Harmonic phonons, in a supercell of 192 atoms: the mean frequency is 4.47 THz and the highest 8.16 THz.
This small supercell only interpolates most wave vectors, so imaginary modes in it are weak evidence of instability. They came out at q = (0.5, 0.5, 0.5), 1.55i THz (its cell is too large to follow); q = (0.5, 0.5, 0), 1.55i THz (its cell is too large to follow); q = (0, 0.5, 0.5), 1.24i THz (its cell is too large to follow); q = (0, 0.5, 0), 1.24i THz (its cell is too large to follow).
On the mesh, 0.7% of the modes came out below 0.3i THz. Imaginary modes count as real in what follows.
The zero-point energy is 27.8 meV/atom. The vibrational free energy is -30.9 meV/atom at 300 K and -353.4 at 900 K, with entropies of 4.34 and 7.57 k per atom.

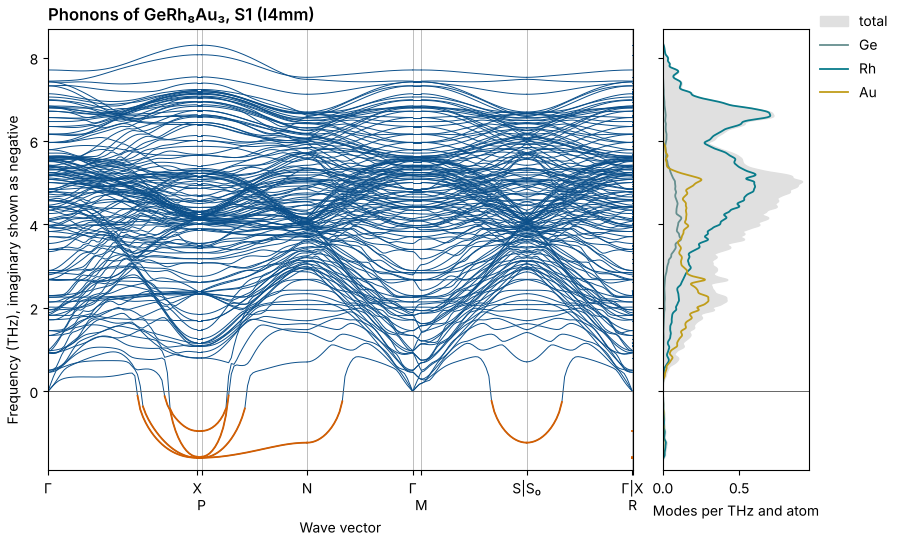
The phonon dispersion of S1, the lowest state, and its density of states by element, from finite displacements in a supercell of 1536 atoms in the learned potential, with no splitting of longitudinal and transverse optical modes at Γ. Branches fall to 1.60i THz, and 0.6% of all modes lie below 0.3i THz, so it is dynamically unstable. The top tenth of the frequency range, which ends near 8.3 THz, is 99% Rh by kinetic energy.

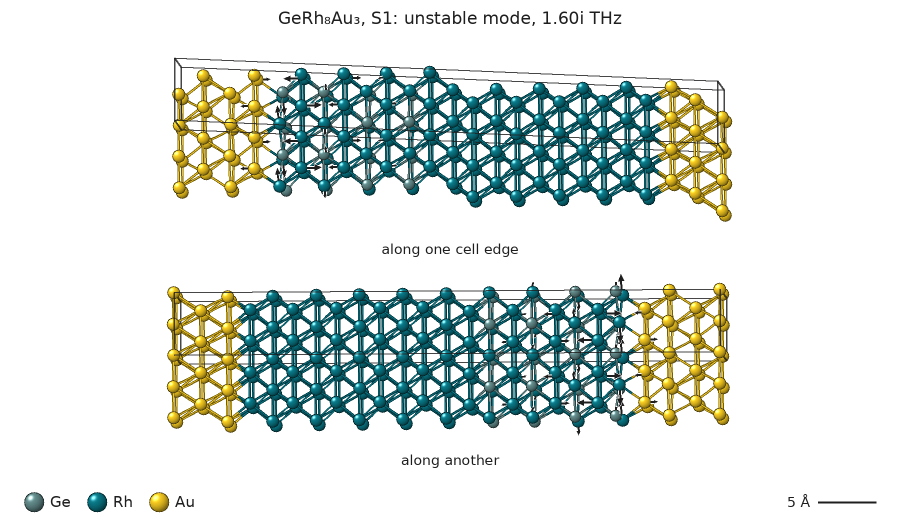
The softest mode of S1 among the wave vectors that the supercell holds, 1.60i THz at q = (0.5, 0.5, 0) in the primitive cell's axes, which is 83% Rh and 13% Au by kinetic energy. Moved along it and relaxed, the structure fell by 4.8 meV/atom. The arrows give the atoms' displacements, much enlarged and seen along two edges of the cell. Those under 15% of the largest are left out.

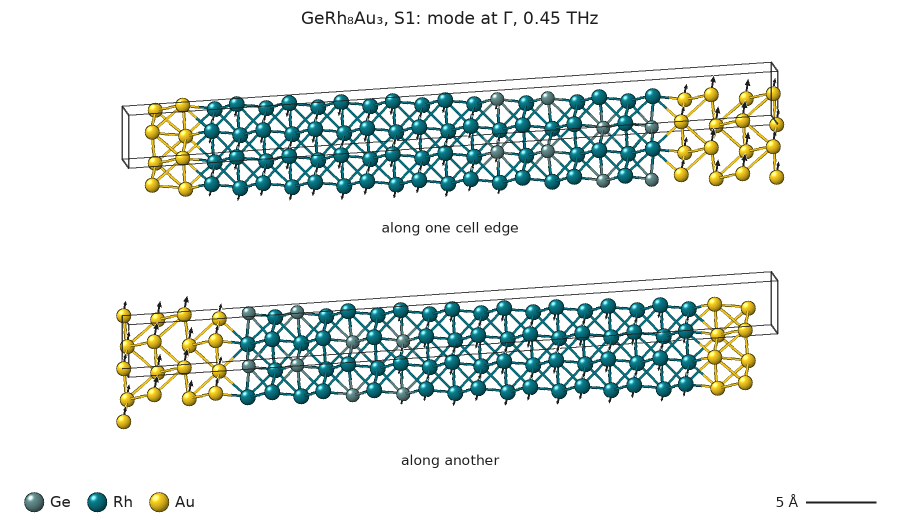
The lowest optical mode at Γ, in S1: 0.45 THz (15 cm⁻¹). By kinetic energy it is 64% Au and 36% Rh. The arrows give the atoms' displacements, much enlarged and seen along two edges of the cell. Those under 15% of the largest are left out.

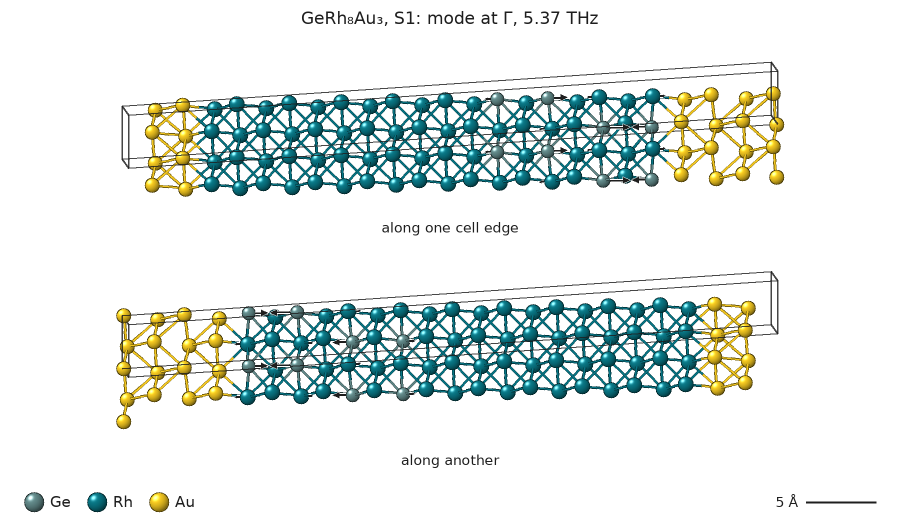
The mode at Γ in which Ge carries most of the motion, in S1: 5.37 THz (179 cm⁻¹). By kinetic energy it is 75% Ge and 25% Rh. The arrows give the atoms' displacements, much enlarged and seen along two edges of the cell. Those under 15% of the largest are left out.

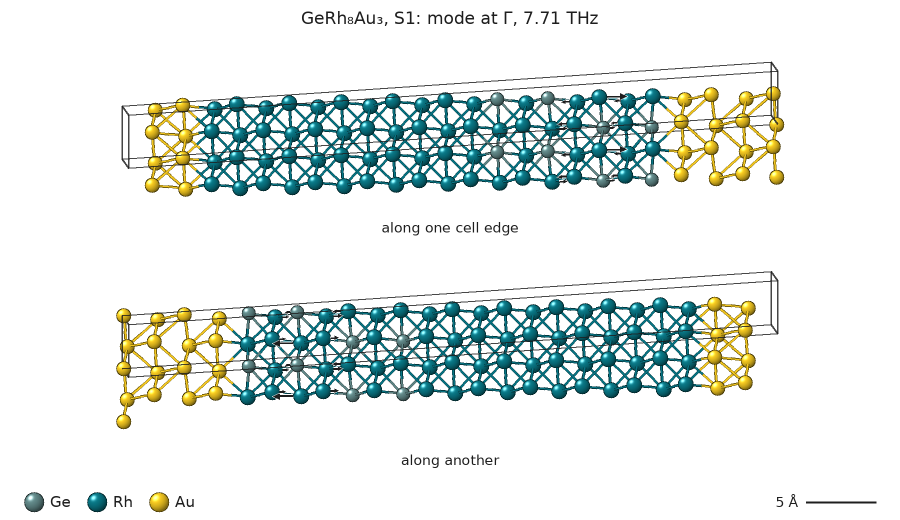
The highest mode at Γ, in S1: 7.71 THz (257 cm⁻¹). By kinetic energy it is 97% Rh. The arrows give the atoms' displacements, much enlarged and seen along two edges of the cell. Those under 15% of the largest are left out.
